# The electronic structure of Al3Co2Cu9B2P2Cl36, state by state (part 1 of 2)

The nominal charges in Al3Co2Cu9B2P2Cl36 are Al +3, Co +3, Cu +1, B +3, P +3 and Cl -1. A search with a learned interatomic potential found its low states, of which a few were chosen to stand for the rest. The states were relaxed in DFT (VASP 6.6.1, r²SCAN+rVV10, PAW, a cutoff of 600 eV, no spin-orbit coupling and no U), keeping their symmetry. They were picked by the potential's energies, as the lowest states of the close polymorphs and of some unlike ones, with samples of the orderings, so some low states are left out. The relaxations used a coarser k-mesh than the final energies and bands. Spins started parallel, so other magnetic orders weren't tried here. A structure is given by its space group, its conventional cell in Å and degrees, and one atom of each site, with its Wyckoff position and fractional coordinates. Wave vectors and meshes refer to the primitive cell that was calculated, which isn't always the one printed. An atom's neighbours are those within 1.2 times the distance of its nearest, with each distance scaled by the two atoms' covalent radii, and any within the sum of those radii.

F1-1, one ordering of polymorph F1, has 54 atoms in the cell that was calculated.
Its relaxation, from the learned potential's structure, with the volume in Å³/atom, the pressure in GPa, the largest force in eV/Å and the energy in meV/atom above the last step's:
23.585 -0.43 0.651 +3.81
23.116 -0.08 0.654 +2.94
22.936 +0.10 0.070 +0.08
22.906 +0.06 0.062 +0.05
22.904 +0.06 0.014 0.00
Relaxed:
P1; a 11.417, b 11.465, c 11.621, α 68.9, β 66.0, γ 66.3
Al 0.116 0.787 0.439
Al 0.553 0.897 0.197
Al 0.769 0.448 0.098
Co 0.430 0.122 0.771
Co 0.865 0.235 0.545
Cu 0.766 0.952 0.594
Cu 0.609 0.791 0.921
Cu 0.712 0.577 0.379
Cu 0.183 0.177 0.634
Cu 0.226 0.076 0.378
Cu 0.086 0.186 0.969
Cu 0.995 0.513 0.473
Cu 0.575 0.262 0.454
Cu 0.827 0.329 0.812
B 0.330 0.343 0.308
B 0.660 0.685 0.644
P 0.020 0.019 0.028
P 0.219 0.572 0.881
Cl 0.869 0.003 0.197
Cl 0.791 0.145 0.450
Cl 0.680 0.842 0.530
Cl 0.490 0.219 0.334
Cl 0.973 0.818 0.627
Cl 0.950 0.988 0.909
Cl 0.803 0.626 0.962
Cl 0.635 0.987 0.795
Cl 0.094 0.591 0.053
Cl 0.029 0.711 0.357
Cl 0.911 0.420 0.396
Cl 0.746 0.760 0.220
Cl 0.212 0.372 0.476
Cl 0.147 0.504 0.803
Cl 0.039 0.312 0.780
Cl 0.826 0.571 0.664
Cl 0.293 0.159 0.968
Cl 0.256 0.272 0.243
Cl 0.133 0.973 0.307
Cl 0.959 0.320 0.125
Cl 0.427 0.919 0.391
Cl 0.350 0.021 0.697
Cl 0.240 0.743 0.774
Cl 0.066 0.098 0.574
Cl 0.544 0.705 0.810
Cl 0.468 0.808 0.127
Cl 0.353 0.497 0.202
Cl 0.172 0.849 0.051
Cl 0.629 0.480 0.287
Cl 0.584 0.612 0.582
Cl 0.444 0.319 0.638
Cl 0.297 0.653 0.470
Cl 0.719 0.271 0.736
Cl 0.692 0.358 0.022
Cl 0.585 0.074 0.072
Cl 0.392 0.452 0.896
Al has 4 Cl at 2.10–2.19 Å; Co has 4 Cl at 2.23–2.30 Å; Cu has 3 or 4 Cl at 2.17–2.41 Å; B has 4 Cl at 1.80–1.92 Å; P has 3 or 4 Cl at 1.94–2.04 Å; Cu–P contacts of 2.12 Å.
By those neighbours, no two Al share an anion; no two Co share an anion; the Cu polyhedra share corners with one another and form isolated groups; no two B share an anion; no two P share an anion. All the bonds between cations and anions together form isolated groups and a three-dimensional network.

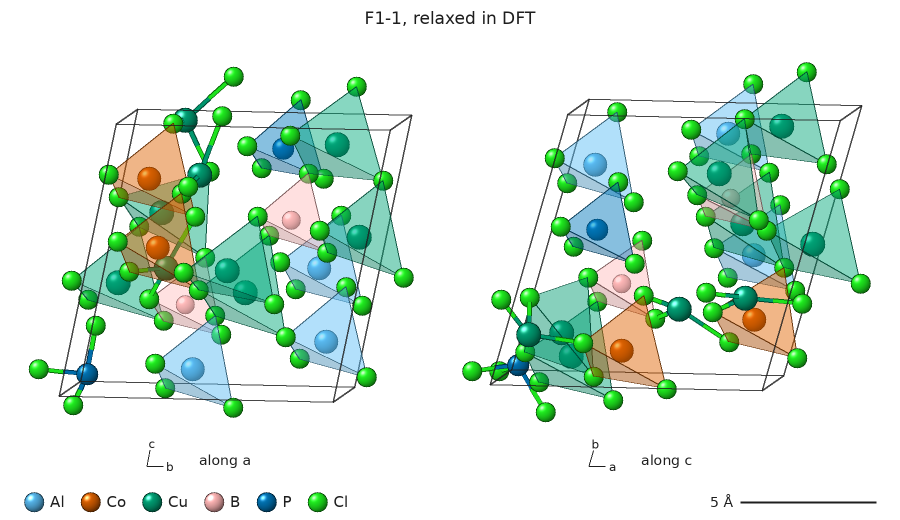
F1-1, relaxed in DFT, seen along a (left) and along c (right), with its conventional cell outlined. Polyhedra are drawn round Al, Co, Cu, B and P where four to nine neighbours enclose it.

Volume 22.90 Å³/atom. Energy 0.0 meV/atom above DFT's lowest, where the learned potential had 0.0 above its own lowest of these.
On the final k-mesh, 3×3×3, the largest force is 0.015 eV/Å.
The gap is 1.09 eV, and the smallest direct one 1.10 eV.
The valence top lies at k = (0.000, 0.333, 0.333) in the calculated cell's axes in the down spin, and is 78% Cu d, 10% Cl p and 9% Co d. Its inverse masses along x, y and z are 0.16, 0.01 and 0.03 per electron mass.
The conduction bottom lies at k = (0.333, 0.000, 0.000) in the calculated cell's axes in the down spin, and is 42% Cl p, 26% P s, 23% Co d and 5% Cl s. Its inverse masses along x, y and z are 0.08, 0.14 and 0.05 per electron mass.
The net moment's size is 6.00 μB for the 54 atoms, with Co 2.44 to 2.48 in the atoms' spheres.
The relaxation and the bands in r²SCAN+rVV10 took 122.25 CPU core-hours.
The density of states per eV and atom, smeared by 0.1 eV, against the energy in eV from the valence top. An orbital's share counts only what lies in the atoms' spheres. Energies with no states are left out. Columns: total, P p, Cl p, Co d, Cu d, up, down.
-7.6: 0.01 0.00 0.00 0.00 0.00 0.00 0.00
-7.4: 0.14 0.00 0.04 0.00 0.00 0.07 0.07
-7.2: 0.32 0.01 0.09 0.00 0.00 0.16 0.16
-7.0: 0.68 0.02 0.19 0.00 0.01 0.34 0.34
-6.8: 0.45 0.01 0.13 0.00 0.01 0.23 0.23
-6.6: 0.37 0.01 0.10 0.00 0.01 0.18 0.18
-6.4: 0.23 0.00 0.07 0.00 0.00 0.12 0.11
-6.2: 0.44 0.00 0.15 0.00 0.00 0.25 0.19
-6.0: 0.70 0.00 0.23 0.01 0.01 0.37 0.34
-5.8: 0.87 0.00 0.28 0.03 0.02 0.47 0.40
-5.6: 0.68 0.00 0.22 0.02 0.02 0.35 0.33
-5.4: 0.81 0.00 0.25 0.03 0.03 0.44 0.37
-5.2: 0.94 0.00 0.29 0.06 0.04 0.52 0.41
-5.0: 0.97 0.00 0.31 0.06 0.04 0.51 0.46
-4.8: 1.01 0.00 0.36 0.02 0.04 0.49 0.52
-4.6: 1.09 0.00 0.39 0.02 0.06 0.53 0.56
-4.4: 1.22 0.00 0.43 0.02 0.08 0.58 0.64
-4.2: 1.18 0.00 0.42 0.02 0.09 0.57 0.61
-4.0: 1.12 0.00 0.41 0.02 0.08 0.54 0.58
-3.8: 1.06 0.00 0.39 0.01 0.07 0.48 0.57
-3.6: 0.95 0.00 0.36 0.02 0.06 0.48 0.46
-3.4: 1.06 0.00 0.41 0.02 0.06 0.54 0.52
-3.2: 0.96 0.00 0.37 0.02 0.05 0.49 0.47
-3.0: 0.63 0.00 0.24 0.02 0.03 0.25 0.38
-2.8: 0.56 0.00 0.20 0.05 0.03 0.31 0.25
-2.6: 0.59 0.00 0.20 0.09 0.03 0.37 0.22
-2.4: 0.38 0.00 0.08 0.14 0.04 0.32 0.06
-2.2: 0.29 0.00 0.04 0.13 0.06 0.28 0.01
-2.0: 0.22 0.00 0.02 0.05 0.11 0.13 0.09
-1.8: 0.21 0.00 0.02 0.02 0.14 0.12 0.09
-1.6: 0.10 0.00 0.01 0.01 0.07 0.05 0.05
-1.4: 0.36 0.00 0.02 0.07 0.22 0.13 0.23
-1.2: 0.70 0.00 0.02 0.08 0.53 0.32 0.39
-1.0: 1.66 0.00 0.04 0.06 1.39 0.81 0.85
-0.8: 1.67 0.00 0.06 0.04 1.38 0.82 0.86
-0.6: 1.46 0.00 0.08 0.03 1.16 0.74 0.72
-0.4: 1.26 0.00 0.09 0.03 0.96 0.62 0.64
-0.2: 0.89 0.00 0.07 0.03 0.66 0.43 0.46
0.0: 0.25 0.00 0.02 0.01 0.18 0.11 0.15
0.2: 0.01 0.00 0.00 0.00 0.01 0.00 0.01
1.0: 0.07 0.00 0.02 0.00 0.00 0.03 0.04
1.2: 0.16 0.00 0.03 0.04 0.00 0.06 0.10
1.4: 0.18 0.00 0.01 0.12 0.01 0.00 0.18
1.6: 0.21 0.00 0.01 0.15 0.01 0.00 0.21
1.8: 0.10 0.00 0.01 0.07 0.00 0.00 0.10
2.4: 0.21 0.03 0.03 0.00 0.00 0.11 0.10
2.6: 0.44 0.05 0.07 0.00 0.00 0.22 0.22
2.8: 0.21 0.03 0.03 0.00 0.01 0.11 0.11
3.0: 0.21 0.03 0.03 0.00 0.01 0.10 0.11
3.2: 0.05 0.00 0.01 0.00 0.00 0.02 0.02
3.4: 0.06 0.00 0.01 0.00 0.00 0.03 0.03
3.6: 0.07 0.00 0.01 0.00 0.00 0.03 0.04
3.8: 0.13 0.00 0.01 0.00 0.00 0.07 0.06
4.0: 0.30 0.00 0.02 0.00 0.01 0.15 0.15
4.2: 0.27 0.00 0.02 0.00 0.01 0.14 0.14
4.4: 0.30 0.00 0.03 0.00 0.01 0.15 0.15
4.6: 0.35 0.00 0.03 0.00 0.01 0.18 0.17
4.8: 0.45 0.00 0.04 0.00 0.01 0.23 0.22
5.0: 0.51 0.00 0.04 0.00 0.01 0.26 0.25
5.2: 0.54 0.00 0.05 0.00 0.01 0.28 0.26
5.4: 0.58 0.00 0.05 0.00 0.01 0.30 0.28
5.6: 0.59 0.00 0.05 0.00 0.01 0.30 0.29
5.8: 0.60 0.00 0.05 0.00 0.01 0.31 0.29
6.0: 0.63 0.00 0.05 0.00 0.01 0.32 0.31

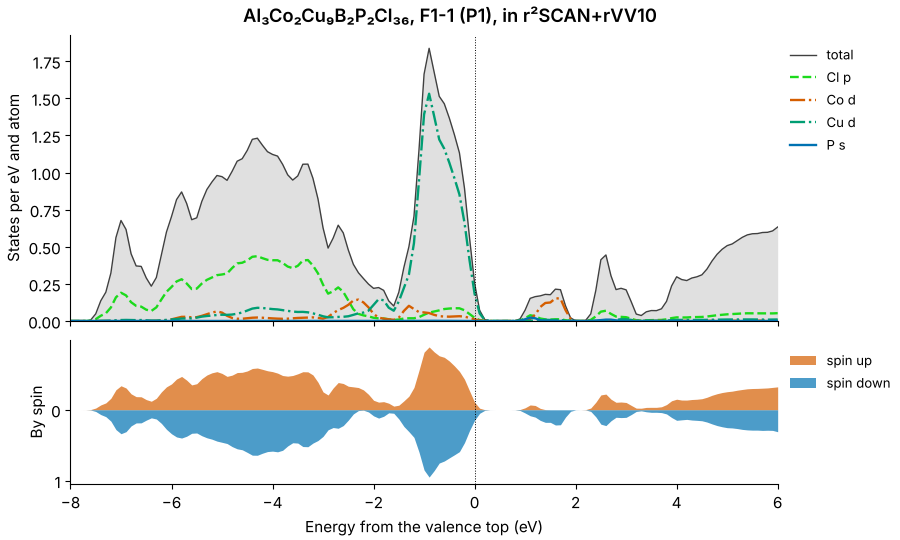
Density of states of F1-1, smeared by 0.1 eV. The gap on the k-mesh is 1.09 eV. The valence top has most weight on Cu d, and the conduction bottom on Cl p. No bands along a path were calculated for this cell of 54 atoms.

F1-13, an ordering of polymorph F1, has 54 atoms in the cell that was calculated.
Its relaxation, from the learned potential's structure, with the volume in Å³/atom, the pressure in GPa, the largest force in eV/Å and the energy in meV/atom above the last step's:
23.684 -0.42 0.664 +3.77
23.213 -0.08 0.663 +2.89
23.002 +0.13 0.083 +0.13
23.009 +0.06 0.076 +0.09
22.989 +0.06 0.020 0.00
Relaxed:
P1; a 11.437, b 11.531, c 11.625, α 68.7, β 65.9, γ 65.9
Al 0.340 0.349 0.299
Al 0.114 0.786 0.442
Al 0.429 0.120 0.768
Co 0.768 0.449 0.102
Co 0.881 0.236 0.534
Cu 0.772 0.949 0.587
Cu 0.613 0.769 0.943
Cu 0.700 0.584 0.381
Cu 0.162 0.190 0.642
Cu 0.241 0.065 0.359
Cu 0.061 0.194 0.987
Cu 0.974 0.523 0.486
Cu 0.603 0.289 0.424
Cu 0.811 0.322 0.836
B 0.653 0.689 0.652
B 0.557 0.891 0.197
P 0.016 0.018 0.033
P 0.216 0.571 0.883
Cl 0.864 0.992 0.198
Cl 0.801 0.141 0.453
Cl 0.675 0.845 0.533
Cl 0.513 0.198 0.346
Cl 0.972 0.819 0.630
Cl 0.951 0.993 0.905
Cl 0.813 0.630 0.956
Cl 0.622 0.987 0.793
Cl 0.091 0.589 0.054
Cl 0.026 0.711 0.361
Cl 0.907 0.430 0.394
Cl 0.722 0.768 0.220
Cl 0.199 0.386 0.487
Cl 0.148 0.498 0.806
Cl 0.028 0.312 0.790
Cl 0.817 0.575 0.676
Cl 0.297 0.153 0.955
Cl 0.253 0.267 0.225
Cl 0.130 0.969 0.305
Cl 0.968 0.315 0.133
Cl 0.444 0.914 0.365
Cl 0.349 0.033 0.692
Cl 0.231 0.742 0.775
Cl 0.085 0.097 0.559
Cl 0.534 0.716 0.815
Cl 0.476 0.819 0.137
Cl 0.360 0.530 0.177
Cl 0.172 0.849 0.049
Cl 0.618 0.487 0.300
Cl 0.579 0.617 0.589
Cl 0.453 0.303 0.638
Cl 0.296 0.656 0.475
Cl 0.734 0.266 0.727
Cl 0.684 0.350 0.032
Cl 0.586 0.040 0.087
Cl 0.393 0.455 0.896
Al has 4 Cl at 2.10–2.19 Å; Co has 4 Cl at 2.23–2.31 Å; Cu has 3 or 4 Cl at 2.19–2.50 Å; B has 4 Cl at 1.80–1.89 Å; P has 3 or 4 Cl at 1.94–2.05 Å; Cu–P contacts of 2.12 Å.
By those neighbours, no two Al share an anion; no two Co share an anion; the Cu polyhedra share corners with one another and form isolated groups; no two B share an anion; no two P share an anion. All the bonds between cations and anions together form isolated groups and a three-dimensional network.

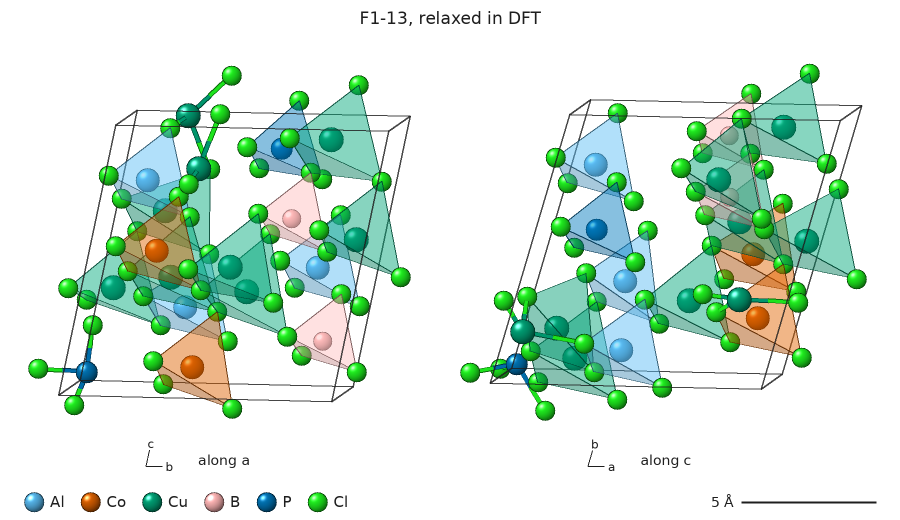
F1-13, relaxed in DFT, seen along a (left) and along c (right), with its conventional cell outlined. Polyhedra are drawn round Al, Co, Cu, B and P where four to nine neighbours enclose it.

Volume 22.99 Å³/atom. Energy +2.3 meV/atom above DFT's lowest, where the learned potential had +2.1 above its own lowest of these.
On the final k-mesh, 3×3×3, the largest force is 0.021 eV/Å.
The gap is 1.06 eV, and direct to within 0.005 eV.
The valence top lies at k = (0.333, 0.000, 0.333) in the calculated cell's axes in the down spin, and is 77% Cu d, 12% Co d and 9% Cl p. Its inverse masses along x, y and z are 0.02, 0.04 and 0.04 per electron mass.
The conduction bottom lies at k = (0.333, 0.000, 0.000) in the calculated cell's axes in the down spin, and is 48% Cl p, 30% P s, 13% Co d and 6% Cl s. Its inverse masses along x, y and z are 0.05, 0.05 and 0.02 per electron mass.
The net moment's size is 6.00 μB for the 54 atoms, with Cl 0.00 to 0.05, Co 2.44 to 2.49 and Cu 0.01 to 0.06 in the atoms' spheres.
The relaxation and the bands in r²SCAN+rVV10 took 11098 s on 60 CPU cores (Intel(R) Xeon(R) Processor).
The density of states per eV and atom, smeared by 0.1 eV, against the energy in eV from the valence top. An orbital's share counts only what lies in the atoms' spheres. Energies with no states are left out. Columns: total, P p, Cl p, Co d, Cu d, up, down.
-7.6: 0.05 0.00 0.01 0.00 0.00 0.03 0.03
-7.4: 0.18 0.00 0.05 0.00 0.00 0.09 0.09
-7.2: 0.34 0.01 0.09 0.00 0.00 0.17 0.17
-7.0: 0.64 0.02 0.18 0.00 0.01 0.32 0.32
-6.8: 0.14 0.01 0.04 0.00 0.00 0.07 0.07
-6.6: 0.36 0.01 0.09 0.00 0.01 0.18 0.18
-6.4: 0.41 0.00 0.12 0.00 0.01 0.21 0.20
-6.2: 0.55 0.00 0.18 0.00 0.01 0.29 0.26
-6.0: 0.85 0.00 0.28 0.01 0.01 0.44 0.41
-5.8: 0.92 0.00 0.30 0.02 0.02 0.49 0.43
-5.6: 0.72 0.00 0.22 0.03 0.02 0.40 0.32
-5.4: 0.73 0.00 0.23 0.03 0.03 0.38 0.35
-5.2: 0.86 0.00 0.27 0.05 0.04 0.49 0.38
-5.0: 0.98 0.00 0.32 0.05 0.04 0.51 0.47
-4.8: 1.07 0.00 0.38 0.02 0.05 0.52 0.55
-4.6: 1.07 0.00 0.38 0.02 0.06 0.52 0.55
-4.4: 1.13 0.00 0.40 0.02 0.07 0.53 0.60
-4.2: 1.10 0.00 0.39 0.02 0.08 0.54 0.56
-4.0: 1.12 0.00 0.41 0.02 0.08 0.56 0.57
-3.8: 1.00 0.00 0.37 0.02 0.07 0.47 0.53
-3.6: 1.06 0.00 0.40 0.02 0.07 0.52 0.54
-3.4: 1.09 0.00 0.42 0.02 0.07 0.55 0.54
-3.2: 0.83 0.00 0.32 0.02 0.04 0.41 0.42
-3.0: 0.61 0.00 0.24 0.02 0.03 0.27 0.34
-2.8: 0.65 0.00 0.23 0.06 0.03 0.37 0.29
-2.6: 0.40 0.00 0.13 0.07 0.02 0.24 0.16
-2.4: 0.52 0.00 0.14 0.14 0.05 0.40 0.12
-2.2: 0.29 0.00 0.04 0.11 0.06 0.27 0.02
-2.0: 0.24 0.00 0.03 0.06 0.11 0.15 0.09
-1.8: 0.21 0.00 0.02 0.02 0.14 0.13 0.09
-1.6: 0.10 0.00 0.01 0.01 0.06 0.04 0.05
-1.4: 0.38 0.00 0.02 0.07 0.24 0.14 0.24
-1.2: 0.72 0.00 0.02 0.08 0.55 0.33 0.40
-1.0: 1.55 0.00 0.04 0.05 1.30 0.75 0.80
-0.8: 1.52 0.00 0.06 0.04 1.24 0.75 0.77
-0.6: 1.63 0.00 0.09 0.03 1.31 0.84 0.79
-0.4: 1.33 0.00 0.09 0.04 1.03 0.63 0.70
-0.2: 0.82 0.00 0.07 0.02 0.61 0.40 0.42
0.0: 0.31 0.00 0.03 0.01 0.22 0.13 0.17
0.2: 0.02 0.00 0.00 0.00 0.01 0.01 0.01
1.0: 0.11 0.00 0.03 0.00 0.00 0.05 0.06
1.2: 0.11 0.00 0.02 0.03 0.00 0.04 0.07
1.4: 0.21 0.00 0.01 0.15 0.01 0.00 0.21
1.6: 0.16 0.00 0.01 0.12 0.01 0.00 0.16
1.8: 0.13 0.00 0.01 0.09 0.00 0.00 0.13
2.0: 0.01 0.00 0.00 0.00 0.00 0.00 0.01
2.2: 0.01 0.00 0.00 0.00 0.00 0.00 0.00
2.4: 0.29 0.04 0.04 0.00 0.00 0.15 0.14
2.6: 0.38 0.04 0.06 0.00 0.00 0.19 0.19
2.8: 0.22 0.03 0.03 0.00 0.01 0.11 0.11
3.0: 0.16 0.02 0.02 0.00 0.01 0.08 0.08
3.2: 0.07 0.01 0.01 0.00 0.00 0.04 0.04
3.4: 0.07 0.00 0.01 0.00 0.00 0.04 0.03
3.6: 0.07 0.00 0.01 0.00 0.00 0.03 0.03
3.8: 0.11 0.00 0.01 0.00 0.00 0.06 0.05
4.0: 0.24 0.00 0.02 0.00 0.01 0.12 0.12
4.2: 0.29 0.00 0.03 0.00 0.01 0.14 0.14
4.4: 0.34 0.00 0.03 0.00 0.01 0.18 0.17
4.6: 0.40 0.00 0.03 0.00 0.01 0.20 0.20
4.8: 0.46 0.00 0.04 0.00 0.01 0.23 0.23
5.0: 0.49 0.00 0.04 0.00 0.01 0.25 0.24
5.2: 0.55 0.00 0.05 0.00 0.01 0.28 0.27
5.4: 0.60 0.00 0.05 0.00 0.01 0.31 0.30
5.6: 0.60 0.00 0.05 0.00 0.01 0.30 0.30
5.8: 0.58 0.00 0.05 0.00 0.01 0.30 0.28
6.0: 0.60 0.00 0.05 0.00 0.01 0.31 0.28
6.2: 0.60 0.00 0.05 0.00 0.01 0.30 0.31
6.4: 0.58 0.00 0.04 0.00 0.01 0.29 0.30
6.6: 0.57 0.00 0.04 0.00 0.01 0.29 0.28
6.8: 0.58 0.00 0.04 0.00 0.01 0.29 0.29
7.0: 0.57 0.00 0.04 0.00 0.01 0.27 0.30

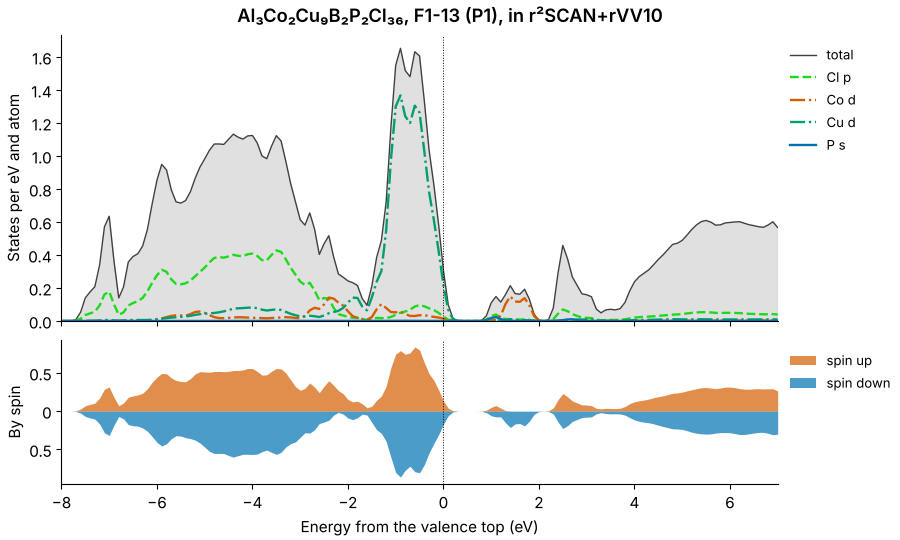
Density of states of F1-13, smeared by 0.1 eV. The gap on the k-mesh is 1.06 eV. The valence top has most weight on Cu d, and the conduction bottom on Cl p. No bands along a path were calculated for this cell of 54 atoms.

F1-2, an ordering of polymorph F1, has 54 atoms in the cell that was calculated.
Its relaxation, from the learned potential's structure, with the volume in Å³/atom, the pressure in GPa, the largest force in eV/Å and the energy in meV/atom above the last step's:
23.742 -0.42 0.654 +3.88
23.270 -0.09 0.654 +2.98
23.043 +0.11 0.079 +0.04
23.057 +0.05 0.034 0.00
Relaxed:
P1; a 11.433, b 11.531, c 11.637, α 69.1, β 65.7, γ 66.1
Al 0.651 0.695 0.648
Al 0.114 0.788 0.438
Al 0.769 0.446 0.097
Co 0.429 0.118 0.773
Co 0.868 0.244 0.539
Cu 0.768 0.968 0.593
Cu 0.602 0.801 0.941
Cu 0.703 0.583 0.370
Cu 0.186 0.171 0.630
Cu 0.237 0.068 0.368
Cu 0.088 0.182 0.976
Cu 0.005 0.509 0.470
Cu 0.574 0.263 0.451
Cu 0.843 0.323 0.801
B 0.333 0.340 0.305
B 0.552 0.893 0.206
P 0.021 0.018 0.031
P 0.215 0.572 0.882
Cl 0.867 0.999 0.197
Cl 0.794 0.155 0.445
Cl 0.678 0.873 0.516
Cl 0.494 0.216 0.330
Cl 0.971 0.823 0.625
Cl 0.953 0.994 0.906
Cl 0.801 0.626 0.967
Cl 0.635 0.987 0.798
Cl 0.091 0.588 0.055
Cl 0.027 0.711 0.357
Cl 0.904 0.433 0.394
Cl 0.721 0.772 0.225
Cl 0.216 0.368 0.474
Cl 0.145 0.505 0.802
Cl 0.050 0.301 0.782
Cl 0.845 0.565 0.667
Cl 0.296 0.156 0.970
Cl 0.258 0.269 0.241
Cl 0.132 0.972 0.305
Cl 0.959 0.321 0.126
Cl 0.439 0.917 0.373
Cl 0.349 0.017 0.700
Cl 0.233 0.743 0.778
Cl 0.070 0.103 0.563
Cl 0.524 0.708 0.844
Cl 0.475 0.817 0.147
Cl 0.354 0.494 0.200
Cl 0.172 0.846 0.051
Cl 0.625 0.479 0.285
Cl 0.565 0.609 0.578
Cl 0.444 0.313 0.639
Cl 0.294 0.653 0.470
Cl 0.722 0.274 0.733
Cl 0.699 0.355 0.017
Cl 0.582 0.040 0.095
Cl 0.390 0.452 0.895
Al has 4 Cl at 2.10–2.18 Å; Co has 4 Cl at 2.24–2.30 Å; Cu has 3 or 4 Cl at 2.17–2.43 Å; B has 4 Cl at 1.79–1.92 Å; P has 3 or 4 Cl at 1.94–2.05 Å; Cu–P contacts of 2.12 Å.
By those neighbours, no two Al share an anion; no two Co share an anion; the Cu polyhedra share corners with one another and form isolated groups; no two B share an anion; no two P share an anion. All the bonds between cations and anions together form isolated groups and a three-dimensional network.

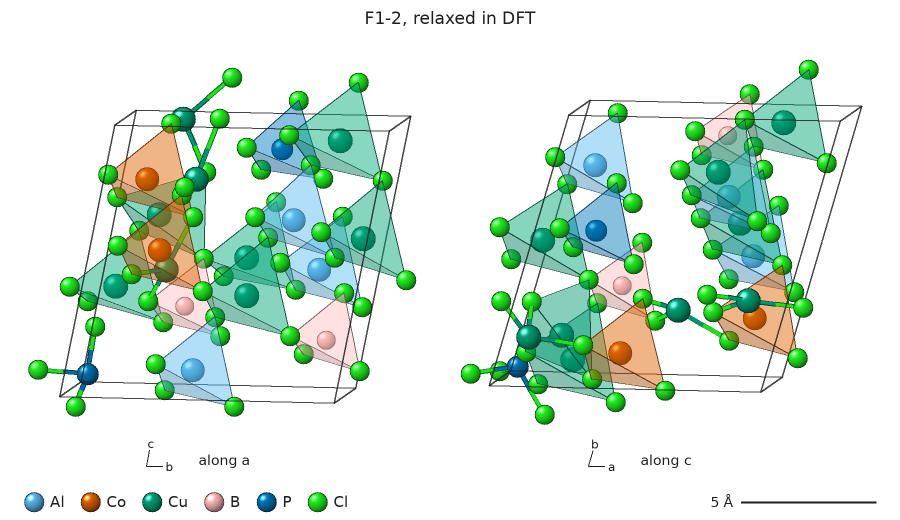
F1-2, relaxed in DFT, seen along a (left) and along c (right), with its conventional cell outlined. Polyhedra are drawn round Al, Co, Cu, B and P where four to nine neighbours enclose it.

Volume 23.06 Å³/atom. Energy +0.2 meV/atom above DFT's lowest, where the learned potential had 0.0 above its own lowest of these.
On the final k-mesh, 3×3×3, the largest force is 0.034 eV/Å.
The gap is 1.04 eV, and direct to within 0.005 eV.
The valence top lies at k = (0.000, -0.333, 0.333) in the calculated cell's axes in the down spin, and is 79% Cu d, 10% Cl p and 8% Co d. Its inverse masses along x, y and z are 0.14, 0.01 and 0.03 per electron mass.
The conduction bottom lies at k = (0.333, 0.000, 0.000) in the calculated cell's axes in the down spin, and is 44% Cl p, 27% P s, 20% Co d and 6% Cl s. Its inverse masses along x, y and z are 0.05, 0.12 and 0.04 per electron mass.
The net moment's size is 6.00 μB for the 54 atoms, with Co 2.44 to 2.48 in the atoms' spheres.
The relaxation and the bands in r²SCAN+rVV10 took 139.57 CPU core-hours.
The density of states per eV and atom, smeared by 0.1 eV, against the energy in eV from the valence top. An orbital's share counts only what lies in the atoms' spheres. Energies with no states are left out. Columns: total, P p, Cl p, Co d, Cu d, up, down.
-7.6: 0.04 0.00 0.01 0.00 0.00 0.02 0.02
-7.4: 0.26 0.00 0.07 0.00 0.00 0.13 0.13
-7.2: 0.19 0.01 0.05 0.00 0.00 0.10 0.10
-7.0: 0.51 0.02 0.14 0.00 0.00 0.26 0.25
-6.8: 0.33 0.00 0.09 0.00 0.00 0.16 0.16
-6.6: 0.34 0.01 0.09 0.00 0.01 0.17 0.17
-6.4: 0.43 0.00 0.13 0.00 0.01 0.22 0.20
-6.2: 0.68 0.00 0.22 0.00 0.01 0.36 0.31
-6.0: 0.83 0.00 0.27 0.01 0.01 0.43 0.40
-5.8: 0.84 0.00 0.27 0.03 0.02 0.46 0.39
-5.6: 0.80 0.00 0.25 0.03 0.02 0.43 0.37
-5.4: 0.78 0.00 0.24 0.04 0.03 0.41 0.36
-5.2: 0.88 0.00 0.28 0.06 0.04 0.49 0.39
-5.0: 0.94 0.00 0.31 0.05 0.04 0.51 0.43
-4.8: 1.02 0.00 0.37 0.02 0.05 0.48 0.54
-4.6: 1.04 0.00 0.37 0.02 0.06 0.50 0.54
-4.4: 1.20 0.00 0.42 0.02 0.08 0.57 0.64
-4.2: 1.13 0.00 0.41 0.02 0.08 0.55 0.58
-4.0: 1.18 0.00 0.43 0.02 0.09 0.56 0.62
-3.8: 0.99 0.00 0.36 0.01 0.07 0.46 0.53
-3.6: 0.99 0.00 0.37 0.02 0.06 0.51 0.48
-3.4: 1.01 0.00 0.39 0.02 0.06 0.52 0.49
-3.2: 0.87 0.00 0.34 0.02 0.04 0.43 0.44
-3.0: 0.66 0.00 0.26 0.02 0.03 0.28 0.38
-2.8: 0.62 0.00 0.22 0.07 0.03 0.35 0.26
-2.6: 0.45 0.00 0.14 0.09 0.03 0.31 0.14
-2.4: 0.49 0.00 0.12 0.14 0.05 0.38 0.11
-2.2: 0.28 0.00 0.04 0.11 0.06 0.26 0.02
-2.0: 0.20 0.00 0.02 0.04 0.11 0.11 0.09
-1.8: 0.19 0.00 0.02 0.01 0.13 0.11 0.08
-1.6: 0.10 0.00 0.01 0.01 0.07 0.04 0.06
-1.4: 0.40 0.00 0.02 0.09 0.23 0.14 0.26
-1.2: 0.70 0.00 0.02 0.07 0.53 0.32 0.37
-1.0: 1.71 0.00 0.04 0.06 1.43 0.83 0.87
-0.8: 1.66 0.00 0.07 0.04 1.37 0.82 0.85
-0.6: 1.51 0.00 0.08 0.03 1.20 0.76 0.75
-0.4: 1.23 0.00 0.08 0.03 0.95 0.61 0.62
-0.2: 0.82 0.00 0.07 0.03 0.61 0.40 0.42
0.0: 0.23 0.00 0.02 0.01 0.17 0.09 0.14
0.2: 0.01 0.00 0.00 0.00 0.01 0.00 0.01
0.8: 0.01 0.00 0.00 0.00 0.00 0.00 0.00
1.0: 0.12 0.00 0.03 0.01 0.00 0.05 0.07
1.2: 0.15 0.00 0.02 0.06 0.00 0.04 0.11
1.4: 0.19 0.00 0.01 0.13 0.01 0.00 0.19
1.6: 0.21 0.00 0.01 0.15 0.01 0.00 0.21
1.8: 0.07 0.00 0.00 0.05 0.00 0.00 0.07
2.2: 0.01 0.00 0.00 0.00 0.00 0.01 0.01
2.4: 0.31 0.04 0.05 0.00 0.00 0.16 0.15
2.6: 0.36 0.04 0.06 0.00 0.00 0.18 0.18
2.8: 0.20 0.02 0.03 0.00 0.01 0.10 0.10
3.0: 0.18 0.02 0.02 0.00 0.01 0.09 0.09
3.2: 0.07 0.01 0.01 0.00 0.00 0.04 0.03
3.4: 0.07 0.00 0.01 0.00 0.00 0.04 0.03
3.6: 0.07 0.00 0.01 0.00 0.00 0.03 0.04
3.8: 0.08 0.00 0.01 0.00 0.00 0.05 0.03
4.0: 0.25 0.00 0.02 0.00 0.01 0.13 0.12
4.2: 0.33 0.00 0.03 0.00 0.01 0.16 0.16
4.4: 0.32 0.00 0.03 0.00 0.01 0.16 0.16
4.6: 0.39 0.00 0.03 0.00 0.01 0.19 0.19
4.8: 0.49 0.00 0.04 0.00 0.01 0.25 0.24
5.0: 0.54 0.00 0.05 0.00 0.01 0.27 0.27
5.2: 0.56 0.00 0.05 0.00 0.01 0.28 0.28
5.4: 0.58 0.00 0.05 0.00 0.01 0.29 0.29
5.6: 0.57 0.00 0.05 0.00 0.01 0.30 0.27
5.8: 0.60 0.00 0.05 0.00 0.01 0.31 0.29
6.0: 0.61 0.00 0.05 0.00 0.01 0.30 0.31

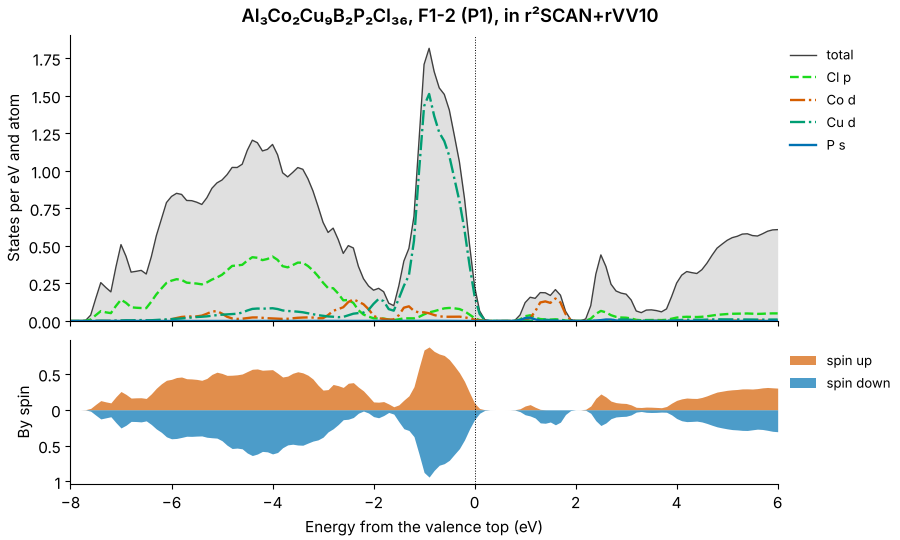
Density of states of F1-2, smeared by 0.1 eV. The gap on the k-mesh is 1.04 eV. The valence top has most weight on Cu d, and the conduction bottom on Cl p. No bands along a path were calculated for this cell of 54 atoms.

F1-30, an ordering of polymorph F1, has 54 atoms in the cell that was calculated.
Its relaxation, from the learned potential's structure, with the volume in Å³/atom, the pressure in GPa, the largest force in eV/Å and the energy in meV/atom above the last step's:
24.442 +0.34 5.358 +160.94
24.934 +0.12 5.120 +158.61
24.934 +0.09 5.119 +158.60
24.439 +0.31 5.194 +156.94
24.340 +0.37 4.881 +127.36
24.367 +0.49 3.327 +88.94
24.132 +0.56 2.933 +68.56
24.132 +0.55 2.933 +68.57
24.132 +0.55 2.933 +68.57
23.652 +0.83 2.953 +66.16
23.543 +0.93 2.746 +54.62
23.373 +0.81 2.234 +37.13
23.322 +0.59 1.687 +24.45
23.244 +0.48 1.422 +17.15
23.180 +0.43 1.200 +12.08
23.133 +0.41 0.746 +7.95
23.110 +0.33 0.654 +4.45
23.115 +0.05 0.671 +3.41
23.136 -0.15 0.608 +2.32
23.022 -0.02 0.382 +2.17
23.094 +0.14 0.538 +2.26
23.149 +0.07 0.511 +1.69
23.149 +0.07 0.511 +1.70
23.615 -0.24 0.503 +2.14
23.208 +0.01 0.054 +0.46
23.297 -0.03 0.094 +0.23
23.293 +0.08 0.090 +0.07
23.337 +0.05 0.087 +0.05
23.358 +0.01 0.059 +0.04
23.329 +0.01 0.028 0.00
23.251 +0.07 0.018 0.00
Relaxed:
P1; a 11.421, b 11.611, c 11.761, α 69.0, β 65.1, γ 65.6
Al 0.343 0.345 0.294
Al 0.102 0.793 0.442
Al 0.777 0.439 0.099
Co 0.641 0.700 0.647
Co 0.882 0.250 0.543
Cu 0.748 0.981 0.572
Cu 0.584 0.740 0.974
Cu 0.700 0.584 0.379
Cu 0.181 0.181 0.640
Cu 0.238 0.063 0.362
Cu 0.083 0.183 0.977
Cu 0.980 0.519 0.491
Cu 0.590 0.219 0.473
Cu 0.830 0.369 0.776
B 0.557 0.886 0.203
B 0.427 0.114 0.773
P 0.021 0.016 0.034
P 0.217 0.576 0.875
Cl 0.866 0.995 0.198
Cl 0.810 0.162 0.448
Cl 0.671 0.882 0.503
Cl 0.525 0.197 0.330
Cl 0.953 0.842 0.623
Cl 0.955 0.998 0.907
Cl 0.804 0.621 0.971
Cl 0.597 0.005 0.785
Cl 0.093 0.594 0.048
Cl 0.026 0.710 0.360
Cl 0.912 0.435 0.393
Cl 0.724 0.763 0.222
Cl 0.209 0.381 0.483
Cl 0.144 0.505 0.801
Cl 0.046 0.304 0.789
Cl 0.844 0.575 0.680
Cl 0.316 0.142 0.938
Cl 0.257 0.261 0.223
Cl 0.128 0.972 0.304
Cl 0.975 0.320 0.122
Cl 0.443 0.916 0.367
Cl 0.357 0.037 0.711
Cl 0.230 0.745 0.770
Cl 0.089 0.104 0.560
Cl 0.502 0.713 0.851
Cl 0.469 0.814 0.153
Cl 0.367 0.522 0.169
Cl 0.174 0.846 0.050
Cl 0.636 0.471 0.286
Cl 0.562 0.597 0.578
Cl 0.440 0.274 0.662
Cl 0.283 0.663 0.478
Cl 0.733 0.266 0.739
Cl 0.714 0.348 0.016
Cl 0.589 0.030 0.087
Cl 0.393 0.456 0.885
Al has 4 Cl at 2.10–2.18 Å; Co has 4 Cl at 2.23–2.31 Å; Cu has 3 or 4 Cl at 2.18–2.53 Å; B has 4 Cl at 1.80–1.90 Å; P has 3 or 4 Cl at 1.94–2.04 Å; Cu–P contacts of 2.13 Å.
By those neighbours, no two Al share an anion; no two Co share an anion; the Cu polyhedra share corners with one another and form isolated groups; no two B share an anion; no two P share an anion. All the bonds between cations and anions together form isolated groups and a three-dimensional network.

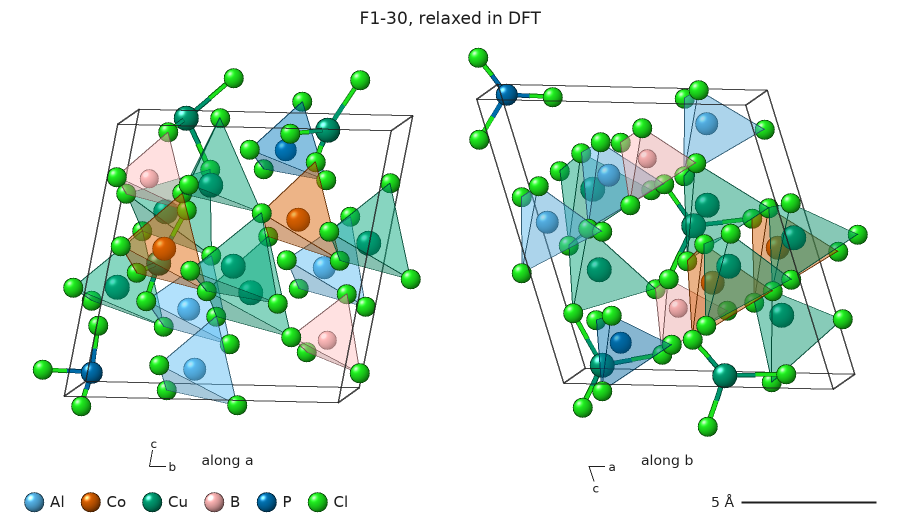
F1-30, relaxed in DFT, seen along a (left) and along b (right), with its conventional cell outlined. Polyhedra are drawn round Al, Co, Cu, B and P where four to nine neighbours enclose it.

Volume 23.25 Å³/atom. Energy +4.9 meV/atom above DFT's lowest, where the learned potential had +4.6 above its own lowest of these.
On the final k-mesh, 4×4×3, the largest force is 0.018 eV/Å.
The gap is 1.04 eV, and direct to within 0.005 eV.
The valence top lies at k = (0.500, 0.000, 0.000) in the calculated cell's axes in the down spin, and is 76% Cu d, 11% Cl p and 11% Co d. Its inverse masses along x, y and z are 0.08, 0.04 and 0.02 per electron mass.
The conduction bottom lies at k = (0.500, 0.500, 0.000) in the calculated cell's axes in the down spin, and is 40% Cl p, 28% Co d, 24% P s and 5% Cl s. Its inverse masses along x, y and z are 0.04, 0.04 and 0.15 per electron mass.
The net moment's size is 6.00 μB for the 54 atoms, with Co 2.45 to 2.47 and Cu 0.00 to 0.05 in the atoms' spheres.
The relaxation and the bands in r²SCAN+rVV10 took 15916 s on 60 CPU cores (Intel(R) Xeon(R) Processor), not counting earlier runs of it.
The density of states per eV and atom, smeared by 0.1 eV, against the energy in eV from the valence top. An orbital's share counts only what lies in the atoms' spheres. Energies with no states are left out. Columns: total, Co d, P p, Cl p, Cu d, up, down.
-7.4: 0.14 0.00 0.00 0.04 0.00 0.07 0.07
-7.2: 0.39 0.00 0.01 0.11 0.00 0.20 0.19
-7.0: 0.54 0.00 0.02 0.15 0.01 0.27 0.27
-6.8: 0.34 0.00 0.00 0.09 0.00 0.17 0.17
-6.6: 0.40 0.00 0.01 0.11 0.01 0.20 0.20
-6.4: 0.33 0.00 0.00 0.10 0.01 0.19 0.14
-6.2: 0.60 0.01 0.00 0.19 0.01 0.30 0.30
-6.0: 0.80 0.01 0.00 0.26 0.01 0.42 0.39
-5.8: 0.73 0.02 0.00 0.24 0.02 0.40 0.33
-5.6: 0.72 0.03 0.00 0.22 0.02 0.39 0.33
-5.4: 0.77 0.04 0.00 0.24 0.03 0.41 0.36
-5.2: 0.83 0.05 0.00 0.26 0.03 0.46 0.38
-5.0: 1.01 0.04 0.00 0.33 0.05 0.52 0.49
-4.8: 1.06 0.02 0.00 0.37 0.05 0.53 0.53
-4.6: 1.10 0.02 0.00 0.39 0.06 0.54 0.57
-4.4: 1.18 0.02 0.00 0.42 0.08 0.56 0.62
-4.2: 1.11 0.02 0.00 0.39 0.08 0.53 0.58
-4.0: 1.04 0.02 0.00 0.38 0.08 0.50 0.55
-3.8: 0.98 0.02 0.00 0.36 0.07 0.49 0.49
-3.6: 1.03 0.02 0.00 0.39 0.06 0.50 0.53
-3.4: 1.12 0.02 0.00 0.43 0.06 0.56 0.56
-3.2: 0.88 0.03 0.00 0.34 0.05 0.45 0.44
-3.0: 0.74 0.03 0.00 0.28 0.04 0.35 0.38
-2.8: 0.61 0.07 0.00 0.21 0.03 0.33 0.28
-2.6: 0.49 0.09 0.00 0.16 0.03 0.31 0.18
-2.4: 0.42 0.10 0.00 0.12 0.03 0.30 0.13
-2.2: 0.34 0.10 0.00 0.05 0.11 0.28 0.06
-2.0: 0.42 0.08 0.00 0.04 0.22 0.30 0.12
-1.8: 0.12 0.02 0.00 0.01 0.07 0.08 0.04
-1.6: 0.39 0.01 0.00 0.02 0.30 0.18 0.21
-1.4: 0.38 0.07 0.00 0.01 0.25 0.15 0.24
-1.2: 0.66 0.06 0.00 0.02 0.50 0.29 0.37
-1.0: 1.52 0.07 0.00 0.04 1.26 0.72 0.80
-0.8: 1.52 0.04 0.00 0.06 1.26 0.75 0.77
-0.6: 1.36 0.03 0.00 0.08 1.08 0.68 0.68
-0.4: 1.25 0.03 0.00 0.08 0.96 0.63 0.62
-0.2: 0.92 0.03 0.00 0.07 0.68 0.46 0.46
0.0: 0.28 0.02 0.00 0.03 0.19 0.10 0.18
0.2: 0.01 0.00 0.00 0.00 0.01 0.00 0.01
1.0: 0.13 0.01 0.00 0.03 0.00 0.05 0.07
1.2: 0.16 0.07 0.00 0.02 0.00 0.04 0.13
1.4: 0.16 0.11 0.00 0.01 0.01 0.00 0.16
1.6: 0.14 0.10 0.00 0.01 0.01 0.00 0.14
1.8: 0.11 0.08 0.00 0.01 0.00 0.00 0.11
2.0: 0.03 0.02 0.00 0.00 0.00 0.00 0.03
2.2: 0.01 0.00 0.00 0.00 0.00 0.01 0.01
2.4: 0.28 0.00 0.04 0.04 0.00 0.14 0.14
2.6: 0.32 0.00 0.04 0.05 0.00 0.16 0.16
2.8: 0.23 0.00 0.02 0.04 0.01 0.12 0.12
3.0: 0.16 0.00 0.02 0.02 0.01 0.08 0.08
3.2: 0.13 0.00 0.01 0.01 0.01 0.06 0.06
3.4: 0.07 0.00 0.00 0.01 0.00 0.04 0.03
3.6: 0.08 0.00 0.00 0.01 0.00 0.04 0.04
3.8: 0.15 0.00 0.00 0.01 0.01 0.08 0.07
4.0: 0.24 0.00 0.00 0.02 0.01 0.12 0.12
4.2: 0.28 0.00 0.00 0.02 0.01 0.14 0.14
4.4: 0.36 0.00 0.00 0.03 0.01 0.18 0.18
4.6: 0.42 0.00 0.00 0.03 0.01 0.21 0.21
4.8: 0.43 0.00 0.00 0.04 0.01 0.21 0.21
5.0: 0.50 0.00 0.00 0.04 0.01 0.26 0.24
5.2: 0.51 0.00 0.00 0.05 0.01 0.26 0.26
5.4: 0.59 0.00 0.00 0.05 0.01 0.30 0.29
5.6: 0.62 0.00 0.00 0.05 0.01 0.31 0.31
5.8: 0.58 0.00 0.00 0.05 0.01 0.29 0.29
6.0: 0.56 0.00 0.00 0.05 0.01 0.29 0.27
6.2: 0.58 0.00 0.00 0.05 0.01 0.30 0.28
6.4: 0.60 0.00 0.00 0.05 0.01 0.30 0.30
6.6: 0.58 0.00 0.00 0.04 0.01 0.29 0.29
6.8: 0.55 0.00 0.00 0.04 0.01 0.27 0.28
7.0: 0.49 0.00 0.00 0.03 0.01 0.25 0.25

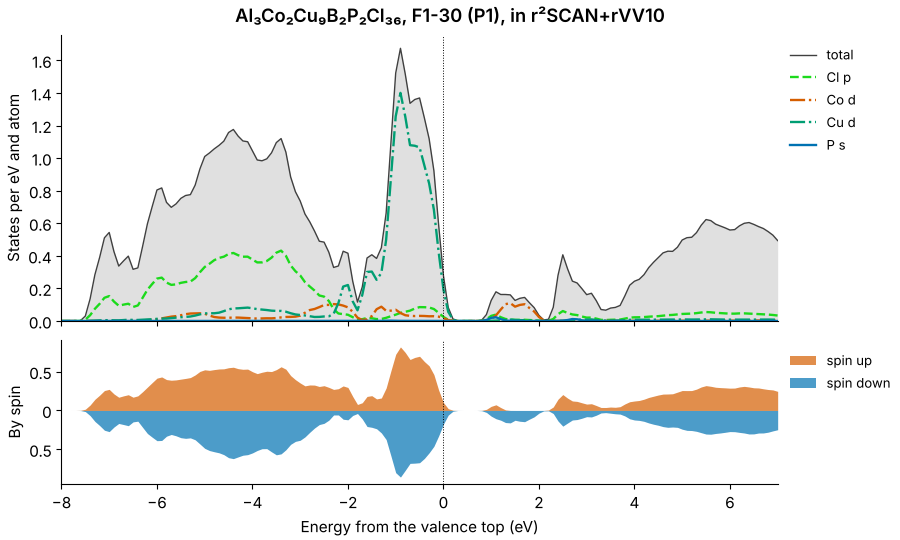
Density of states of F1-30, smeared by 0.1 eV. The gap on the k-mesh is 1.04 eV. The valence top has most weight on Cu d, and the conduction bottom on Cl p. No bands along a path were calculated for this cell of 54 atoms.

F1-SQS, a special quasirandom structure of polymorph F1, has 54 atoms in the cell that was calculated.
Relaxed:
P1; a 11.348, b 11.566, c 11.920, α 65.5, β 67.2, γ 68.4
Al 0.784 0.432 0.109
Al 0.997 0.997 0.009
Al 0.228 0.556 0.870
Co 0.665 0.643 0.665
Co 0.578 0.853 0.260
Cu 0.897 0.641 0.755
Cu 0.806 0.855 0.601
Cu 0.657 0.324 0.655
Cu 0.180 0.651 0.155
Cu 0.077 0.370 0.206
Cu 0.604 0.026 0.968
Cu 0.512 0.479 0.999
Cu 0.294 0.417 0.586
Cu 0.346 0.832 0.833
B 0.331 0.314 0.334
B 0.444 0.103 0.762
P 0.842 0.252 0.530
P 0.123 0.720 0.460
Cl 0.040 0.172 0.867
Cl 0.155 0.481 0.776
Cl 0.862 0.506 0.692
Cl 0.207 0.347 0.483
Cl 0.809 0.621 0.975
Cl 0.917 0.901 0.949
Cl 0.611 0.992 0.778
Cl 0.942 0.835 0.693
Cl 0.594 0.060 0.143
Cl 0.707 0.343 0.033
Cl 0.395 0.410 0.925
Cl 0.684 0.203 0.849
Cl 0.359 0.485 0.204
Cl 0.524 0.844 0.098
Cl 0.202 0.858 0.028
Cl 0.538 0.680 0.859
Cl 0.147 0.900 0.341
Cl 0.261 0.241 0.267
Cl 0.982 0.306 0.112
Cl 0.344 0.135 0.910
Cl 0.922 0.409 0.391
Cl 0.047 0.670 0.353
Cl 0.764 0.719 0.267
Cl 0.088 0.581 0.054
Cl 0.677 0.845 0.519
Cl 0.852 0.143 0.427
Cl 0.486 0.213 0.359
Cl 0.898 0.007 0.197
Cl 0.481 0.266 0.630
Cl 0.574 0.543 0.603
Cl 0.324 0.614 0.425
Cl 0.656 0.454 0.287
Cl 0.254 0.747 0.747
Cl 0.371 0.037 0.695
Cl 0.991 0.143 0.609
Cl 0.418 0.871 0.425
Al has 4 Cl at 2.11–2.32 Å; Co has 4 Cl at 2.11–2.32 Å; Cu has 2 to 4 Cl at 2.10–2.47 Å; B has 4 Cl at 1.77–1.99 Å; P has 3 Cl at 2.01–2.13 Å; Cu–P contacts of 2.15 Å.
By those neighbours, no two Al share an anion; no two Co share an anion; the Cu polyhedra share corners with one another and form isolated groups; no two B share an anion; no two P share an anion. All the bonds between cations and anions together form a three-dimensional network.
Volume 23.54 Å³/atom. Energy +41.1 meV/atom above DFT's lowest, where the learned potential had +57.9 above its own lowest of these.
On the final k-mesh, 3×3×3, the largest force is 0.032 eV/Å.
The gap is 0.04 eV, and direct.
The valence top lies at k = (0.000, 0.000, 0.333) in the calculated cell's axes in the down spin, and is 75% Cu d, 11% Co d and 11% Cl p. Its inverse masses along x, y and z are 0.04, 0.13 and 0.02 per electron mass.
The conduction bottom lies at k = (0.000, 0.000, 0.333) in the calculated cell's axes in the down spin, and is 64% Co d, 18% Cu d and 16% Cl p. Its inverse masses along x, y and z are 0.05, 0.12 and 0.04 per electron mass.
The net moment's size is 8.00 μB for the 54 atoms, with Cl 0.00 to 0.17, Co 2.50 to 2.74 and Cu 0.00 to 0.47 in the atoms' spheres.
The relaxation and the bands in r²SCAN+rVV10 took 434.55 CPU core-hours.

F2-1, one ordering of polymorph F2, has 54 atoms in the cell that was calculated.
Its relaxation, from the learned potential's structure, with the volume in Å³/atom, the pressure in GPa, the largest force in eV/Å and the energy in meV/atom above the last step's:
24.026 -0.39 0.667 +6.34
23.548 -0.12 0.670 +5.35
23.391 -0.04 0.473 +3.21
23.308 +0.02 0.254 +1.83
23.287 +0.03 0.102 +1.07
23.287 +0.03 0.103 +1.07
23.756 -0.24 0.104 +1.59
23.234 +0.05 0.092 +0.65
23.200 +0.08 0.092 +0.24
23.200 +0.06 0.092 +0.24
23.667 -0.22 0.092 +0.62
23.195 +0.08 0.049 +0.03
23.240 +0.10 0.022 0.00
Relaxed:
P1; a 11.376, b 11.557, c 11.813, α 65.3, β 67.1, γ 67.6
Al 0.288 0.595 0.942
Al 0.395 0.043 0.708
Al 0.838 0.840 0.814
Co 0.727 0.391 0.054
Co 0.817 0.335 0.345
Cu 0.109 0.939 0.783
Cu 0.078 0.382 0.023
Cu 0.675 0.173 0.631
Cu 0.198 0.394 0.565
Cu 0.578 0.693 0.889
Cu 0.748 0.370 0.784
Cu 0.942 0.477 0.703
Cu 0.970 0.276 0.638
Cu 0.119 0.460 0.290
B 0.492 0.487 0.507
B 0.076 0.731 0.376
P 0.186 0.182 0.091
P 0.620 0.932 0.269
Cl 0.971 0.447 0.206
Cl 0.178 0.105 0.283
Cl 0.386 0.148 0.010
Cl 0.136 0.045 0.068
Cl 0.158 0.777 0.974
Cl 0.316 0.452 0.125
Cl 0.475 0.621 0.804
Cl 0.201 0.523 0.859
Cl 0.265 0.225 0.744
Cl 0.431 0.906 0.889
Cl 0.579 0.076 0.564
Cl 0.315 0.961 0.630
Cl 0.390 0.643 0.531
Cl 0.527 0.365 0.664
Cl 0.657 0.518 0.384
Cl 0.426 0.417 0.437
Cl 0.496 0.098 0.291
Cl 0.653 0.814 0.435
Cl 0.785 0.966 0.143
Cl 0.544 0.851 0.210
Cl 0.585 0.575 0.091
Cl 0.772 0.237 0.242
Cl 0.930 0.417 0.913
Cl 0.645 0.291 0.981
Cl 0.700 0.026 0.834
Cl 0.851 0.720 0.002
Cl 0.763 0.753 0.731
Cl 0.028 0.862 0.683
Cl 0.815 0.490 0.589
Cl 0.973 0.122 0.827
Cl 0.162 0.287 0.464
Cl 0.882 0.189 0.519
Cl 0.968 0.883 0.402
Cl 0.091 0.603 0.561
Cl 0.243 0.731 0.280
Cl 0.997 0.659 0.319
Al has 4 Cl at 2.10–2.19 Å; Co has 4 Cl at 2.22–2.30 Å; Cu has 2 to 4 Cl at 2.13–2.49 Å; B has 4 Cl at 1.79–2.09 Å; P has 3 or 4 Cl at 1.94–2.04 Å; Cu–P contacts of 2.14 Å.
By those neighbours, no two Al share an anion; the Co polyhedra share corners with one another and form isolated groups; the Cu polyhedra share corners with one another and form isolated groups and chains; no two B share an anion; no two P share an anion. All the bonds between cations and anions together form isolated groups and a three-dimensional network.

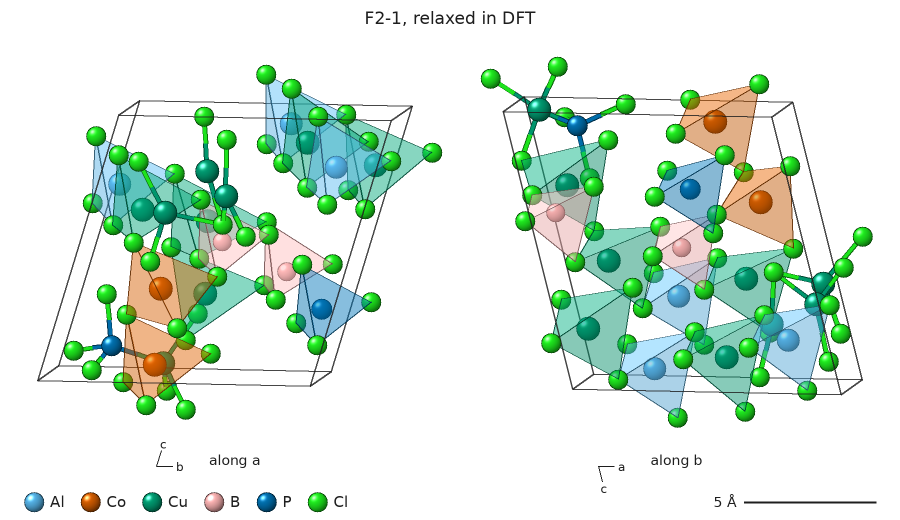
F2-1, relaxed in DFT, seen along a (left) and along b (right), with its conventional cell outlined. Polyhedra are drawn round Al, Co, Cu, B and P where four to nine neighbours enclose it.

Volume 23.24 Å³/atom. Energy +1.9 meV/atom above DFT's lowest, where the learned potential had +5.3 above its own lowest of these.
On the final k-mesh, 3×3×3, the largest force is 0.017 eV/Å.
The gap is 0.83 eV, and the smallest direct one 0.83 eV.
The valence top lies at k = (0.000, 0.000, 0.333) in the calculated cell's axes in the down spin, and is 88% Cu d and 9% Cl p. Its inverse masses along x, y and z are 0.03, 0.07 and 0.00 per electron mass.
The conduction bottom lies at k = (0.333, -0.333, 0.333) in the calculated cell's axes in the down spin, and is 84% Co d, 8% Cl p and 4% Cu d. Its inverse masses along x, y and z are 0.02, 0.02 and 0.07 per electron mass.
The net moment's size is 6.00 μB for the 54 atoms, with Cl 0.00 to 0.07 and Co 2.46 to 2.49 in the atoms' spheres.
The relaxation and the bands in r²SCAN+rVV10 took 161.52 CPU core-hours.
The bands nearest the valence top, in eV from it, for the up spin:
Γ: -0.46 -0.45 -0.36 -0.29 -0.23 -0.10 -0.06 0.00 0.92 2.33 2.34 2.42 2.63 2.68 2.80 3.02
X: -0.47 -0.42 -0.35 -0.31 -0.23 -0.09 -0.07 -0.01 0.95 2.32 2.35 2.41 2.61 2.77 2.82 3.04
Y: -0.44 -0.43 -0.35 -0.28 -0.23 -0.10 -0.06 -0.01 0.95 2.35 2.37 2.40 2.59 2.76 2.82 3.07
Z: -0.45 -0.43 -0.34 -0.28 -0.24 -0.10 -0.06 0.00 0.95 2.33 2.35 2.42 2.64 2.75 2.84 3.04
R: -0.45 -0.43 -0.34 -0.28 -0.23 -0.09 -0.07 -0.01 0.92 2.32 2.36 2.42 2.60 2.81 2.82 3.03
T: -0.46 -0.42 -0.35 -0.28 -0.24 -0.10 -0.07 -0.01 0.94 2.35 2.36 2.40 2.60 2.79 2.86 3.04
U: -0.45 -0.44 -0.35 -0.28 -0.23 -0.09 -0.07 -0.02 0.95 2.32 2.35 2.42 2.63 2.76 2.85 3.04
V: -0.46 -0.42 -0.34 -0.29 -0.23 -0.09 -0.07 -0.01 0.94 2.33 2.37 2.41 2.61 2.78 2.84 3.04
0.2 of the way from Γ to X: -0.46 -0.44 -0.36 -0.29 -0.23 -0.10 -0.06 0.00 0.92 2.33 2.34 2.42 2.63 2.69 2.80 3.02
0.4 of the way from Γ to X: -0.46 -0.43 -0.35 -0.30 -0.23 -0.10 -0.06 -0.01 0.93 2.33 2.35 2.42 2.62 2.72 2.80 3.03
0.6 of the way from Γ to X: -0.47 -0.43 -0.35 -0.30 -0.23 -0.09 -0.07 -0.01 0.94 2.33 2.35 2.41 2.61 2.75 2.81 3.03
0.8 of the way from Γ to X: -0.47 -0.42 -0.35 -0.30 -0.23 -0.09 -0.07 -0.01 0.94 2.32 2.35 2.41 2.61 2.77 2.82 3.04
0.2 of the way from Y to Γ: -0.44 -0.43 -0.35 -0.28 -0.23 -0.10 -0.06 -0.01 0.94 2.34 2.36 2.40 2.59 2.76 2.82 3.06
0.4 of the way from Y to Γ: -0.44 -0.44 -0.35 -0.28 -0.23 -0.10 -0.06 -0.01 0.94 2.34 2.35 2.41 2.60 2.74 2.81 3.05
0.6 of the way from Y to Γ: -0.45 -0.44 -0.35 -0.29 -0.23 -0.10 -0.06 -0.01 0.93 2.34 2.34 2.41 2.61 2.72 2.81 3.04
0.8 of the way from Y to Γ: -0.45 -0.44 -0.36 -0.29 -0.23 -0.10 -0.06 0.00 0.92 2.33 2.34 2.42 2.62 2.70 2.81 3.03
0.2 of the way from Γ to Z: -0.46 -0.44 -0.35 -0.29 -0.23 -0.10 -0.06 0.00 0.92 2.33 2.34 2.42 2.63 2.69 2.80 3.02
0.4 of the way from Γ to Z: -0.46 -0.44 -0.35 -0.29 -0.23 -0.10 -0.06 0.00 0.93 2.33 2.34 2.42 2.63 2.72 2.80 3.03
0.6 of the way from Γ to Z: -0.45 -0.44 -0.34 -0.29 -0.24 -0.10 -0.07 0.00 0.94 2.33 2.34 2.42 2.63 2.74 2.81 3.03
0.8 of the way from Γ to Z: -0.45 -0.43 -0.34 -0.28 -0.24 -0.10 -0.07 0.00 0.94 2.33 2.34 2.42 2.64 2.75 2.83 3.03
0.2 of the way from R to Γ: -0.45 -0.43 -0.34 -0.28 -0.23 -0.09 -0.07 -0.01 0.92 2.32 2.36 2.42 2.60 2.80 2.82 3.03
0.4 of the way from R to Γ: -0.45 -0.43 -0.35 -0.29 -0.23 -0.10 -0.07 -0.01 0.92 2.32 2.35 2.42 2.61 2.77 2.81 3.03
0.6 of the way from R to Γ: -0.45 -0.44 -0.35 -0.29 -0.23 -0.10 -0.06 -0.01 0.92 2.32 2.35 2.42 2.62 2.74 2.81 3.02
0.8 of the way from R to Γ: -0.45 -0.45 -0.35 -0.29 -0.23 -0.10 -0.06 0.00 0.92 2.32 2.34 2.42 2.63 2.70 2.80 3.02
0.2 of the way from Γ to T: -0.46 -0.44 -0.36 -0.29 -0.23 -0.10 -0.06 0.00 0.92 2.33 2.34 2.42 2.61 2.71 2.80 3.02
0.4 of the way from Γ to T: -0.46 -0.43 -0.35 -0.29 -0.23 -0.10 -0.07 -0.01 0.93 2.34 2.35 2.42 2.60 2.76 2.81 3.03
0.6 of the way from Γ to T: -0.46 -0.43 -0.35 -0.28 -0.24 -0.10 -0.07 -0.01 0.94 2.34 2.36 2.41 2.59 2.79 2.83 3.04
0.8 of the way from Γ to T: -0.46 -0.42 -0.35 -0.28 -0.24 -0.10 -0.07 -0.01 0.94 2.35 2.36 2.40 2.60 2.79 2.85 3.04
0.2 of the way from U to Γ: -0.45 -0.44 -0.35 -0.28 -0.23 -0.09 -0.07 -0.01 0.95 2.32 2.35 2.42 2.63 2.75 2.84 3.04
0.4 of the way from U to Γ: -0.46 -0.44 -0.35 -0.28 -0.23 -0.09 -0.07 -0.01 0.94 2.32 2.35 2.42 2.64 2.74 2.82 3.04
0.6 of the way from U to Γ: -0.46 -0.44 -0.35 -0.29 -0.23 -0.10 -0.06 -0.01 0.93 2.32 2.34 2.42 2.64 2.71 2.81 3.03
0.8 of the way from U to Γ: -0.46 -0.44 -0.35 -0.29 -0.23 -0.10 -0.06 0.00 0.92 2.32 2.34 2.42 2.63 2.69 2.80 3.02
0.2 of the way from Γ to V: -0.46 -0.44 -0.35 -0.29 -0.23 -0.10 -0.06 0.00 0.92 2.33 2.34 2.42 2.63 2.69 2.80 3.02
0.4 of the way from Γ to V: -0.45 -0.43 -0.35 -0.29 -0.23 -0.10 -0.06 -0.01 0.93 2.32 2.35 2.42 2.63 2.72 2.81 3.03
0.6 of the way from Γ to V: -0.45 -0.43 -0.34 -0.29 -0.23 -0.10 -0.06 -0.01 0.94 2.33 2.36 2.42 2.63 2.75 2.82 3.04
0.8 of the way from Γ to V: -0.45 -0.42 -0.34 -0.29 -0.23 -0.10 -0.06 -0.01 0.94 2.33 2.37 2.41 2.62 2.77 2.83 3.04
The bands nearest the valence top, in eV from it, for the down spin:
Γ: -0.44 -0.41 -0.35 -0.29 -0.21 -0.10 -0.06 0.00 0.84 0.91 1.02 1.13 1.30 1.39 1.43 2.33
X: -0.42 -0.41 -0.33 -0.31 -0.21 -0.09 -0.06 -0.01 0.83 0.95 1.03 1.12 1.30 1.39 1.43 2.33
Y: -0.42 -0.39 -0.33 -0.27 -0.21 -0.10 -0.06 -0.01 0.84 0.94 1.02 1.12 1.30 1.38 1.43 2.35
Z: -0.44 -0.40 -0.33 -0.29 -0.23 -0.10 -0.06 0.00 0.83 0.94 1.02 1.13 1.31 1.37 1.42 2.34
R: -0.43 -0.41 -0.32 -0.28 -0.21 -0.09 -0.06 -0.01 0.83 0.91 1.02 1.13 1.30 1.38 1.43 2.33
T: -0.42 -0.40 -0.33 -0.28 -0.23 -0.10 -0.06 -0.01 0.82 0.93 1.03 1.13 1.30 1.38 1.43 2.35
U: -0.43 -0.41 -0.33 -0.28 -0.22 -0.09 -0.06 -0.01 0.83 0.94 1.03 1.13 1.30 1.38 1.43 2.32
V: -0.42 -0.41 -0.32 -0.29 -0.21 -0.09 -0.06 -0.01 0.83 0.94 1.02 1.12 1.29 1.38 1.43 2.33
0.2 of the way from Γ to X: -0.43 -0.41 -0.35 -0.29 -0.21 -0.10 -0.06 0.00 0.84 0.91 1.02 1.13 1.30 1.39 1.43 2.33
0.4 of the way from Γ to X: -0.43 -0.41 -0.34 -0.29 -0.21 -0.09 -0.06 -0.01 0.83 0.93 1.02 1.12 1.30 1.39 1.43 2.33
0.6 of the way from Γ to X: -0.42 -0.41 -0.34 -0.30 -0.21 -0.09 -0.06 -0.01 0.83 0.94 1.02 1.12 1.30 1.39 1.43 2.33
0.8 of the way from Γ to X: -0.42 -0.41 -0.33 -0.31 -0.21 -0.09 -0.06 -0.01 0.83 0.94 1.03 1.12 1.30 1.39 1.43 2.33
0.2 of the way from Y to Γ: -0.42 -0.40 -0.33 -0.28 -0.21 -0.10 -0.06 -0.01 0.84 0.93 1.02 1.12 1.30 1.38 1.43 2.35
0.4 of the way from Y to Γ: -0.43 -0.40 -0.33 -0.28 -0.21 -0.10 -0.06 -0.01 0.84 0.93 1.02 1.12 1.30 1.38 1.43 2.35
0.6 of the way from Y to Γ: -0.43 -0.41 -0.34 -0.28 -0.21 -0.10 -0.06 0.00 0.84 0.92 1.02 1.12 1.30 1.38 1.43 2.34
0.8 of the way from Y to Γ: -0.43 -0.41 -0.35 -0.28 -0.21 -0.10 -0.06 0.00 0.84 0.91 1.02 1.12 1.30 1.39 1.43 2.34
0.2 of the way from Γ to Z: -0.43 -0.41 -0.35 -0.29 -0.21 -0.10 -0.06 0.00 0.84 0.91 1.02 1.13 1.30 1.39 1.43 2.33
0.4 of the way from Γ to Z: -0.43 -0.41 -0.34 -0.29 -0.22 -0.10 -0.06 0.00 0.83 0.92 1.02 1.13 1.30 1.38 1.43 2.34
0.6 of the way from Γ to Z: -0.43 -0.41 -0.33 -0.29 -0.22 -0.10 -0.06 0.00 0.83 0.93 1.02 1.13 1.31 1.38 1.42 2.34
0.8 of the way from Γ to Z: -0.44 -0.40 -0.33 -0.29 -0.23 -0.10 -0.06 0.00 0.83 0.94 1.02 1.13 1.31 1.37 1.42 2.34
0.2 of the way from R to Γ: -0.43 -0.41 -0.32 -0.29 -0.21 -0.09 -0.06 -0.01 0.83 0.91 1.02 1.13 1.30 1.38 1.43 2.33
0.4 of the way from R to Γ: -0.43 -0.41 -0.33 -0.29 -0.21 -0.09 -0.06 0.00 0.83 0.91 1.02 1.13 1.30 1.38 1.43 2.33
0.6 of the way from R to Γ: -0.43 -0.41 -0.34 -0.29 -0.21 -0.09 -0.06 0.00 0.83 0.91 1.02 1.13 1.30 1.39 1.43 2.33
0.8 of the way from R to Γ: -0.43 -0.41 -0.35 -0.29 -0.21 -0.10 -0.06 0.00 0.84 0.91 1.02 1.13 1.30 1.39 1.43 2.33
0.2 of the way from Γ to T: -0.43 -0.41 -0.35 -0.29 -0.21 -0.10 -0.06 0.00 0.84 0.91 1.02 1.13 1.30 1.39 1.43 2.34
0.4 of the way from Γ to T: -0.43 -0.41 -0.34 -0.29 -0.22 -0.10 -0.06 0.00 0.83 0.92 1.02 1.13 1.30 1.39 1.43 2.34
0.6 of the way from Γ to T: -0.43 -0.41 -0.33 -0.28 -0.22 -0.10 -0.06 -0.01 0.83 0.93 1.02 1.13 1.30 1.38 1.43 2.35
0.8 of the way from Γ to T: -0.43 -0.40 -0.33 -0.28 -0.22 -0.10 -0.06 -0.01 0.82 0.93 1.02 1.13 1.30 1.38 1.43 2.35
0.2 of the way from U to Γ: -0.43 -0.41 -0.33 -0.28 -0.22 -0.09 -0.06 -0.01 0.83 0.94 1.03 1.13 1.30 1.38 1.43 2.32
0.4 of the way from U to Γ: -0.43 -0.41 -0.34 -0.29 -0.21 -0.09 -0.06 -0.01 0.83 0.93 1.03 1.13 1.30 1.38 1.43 2.33
0.6 of the way from U to Γ: -0.43 -0.41 -0.34 -0.29 -0.21 -0.09 -0.06 -0.01 0.84 0.92 1.02 1.13 1.30 1.38 1.43 2.33
0.8 of the way from U to Γ: -0.43 -0.41 -0.35 -0.29 -0.21 -0.10 -0.06 0.00 0.84 0.91 1.02 1.13 1.30 1.39 1.43 2.33
0.2 of the way from Γ to V: -0.43 -0.41 -0.34 -0.29 -0.21 -0.10 -0.06 0.00 0.84 0.91 1.02 1.12 1.30 1.39 1.43 2.33
0.4 of the way from Γ to V: -0.43 -0.41 -0.33 -0.29 -0.21 -0.09 -0.06 0.00 0.83 0.92 1.02 1.12 1.30 1.38 1.43 2.33
0.6 of the way from Γ to V: -0.42 -0.40 -0.32 -0.29 -0.21 -0.09 -0.06 -0.01 0.83 0.93 1.02 1.12 1.30 1.38 1.43 2.33
0.8 of the way from Γ to V: -0.42 -0.40 -0.32 -0.29 -0.21 -0.09 -0.06 -0.01 0.83 0.94 1.02 1.12 1.29 1.38 1.43 2.33
The density of states per eV and atom, smeared by 0.1 eV, against the energy in eV from the valence top. An orbital's share counts only what lies in the atoms' spheres. Energies with no states are left out. Columns: total, P p, Cl p, Co d, Cu d, up, down.
-7.4: 0.12 0.00 0.03 0.00 0.00 0.06 0.06
-7.2: 0.45 0.01 0.12 0.00 0.00 0.23 0.22
-7.0: 0.39 0.01 0.11 0.00 0.00 0.21 0.18
-6.8: 0.41 0.01 0.11 0.00 0.01 0.21 0.21
-6.6: 0.28 0.01 0.08 0.00 0.00 0.13 0.15
-6.4: 0.40 0.00 0.12 0.01 0.01 0.22 0.18
-6.2: 0.79 0.00 0.25 0.02 0.01 0.43 0.36
-6.0: 0.82 0.00 0.26 0.03 0.02 0.44 0.38
-5.8: 0.81 0.00 0.26 0.04 0.02 0.42 0.39
-5.6: 0.72 0.00 0.22 0.04 0.02 0.40 0.32
-5.4: 0.92 0.00 0.28 0.05 0.03 0.49 0.43
-5.2: 0.84 0.00 0.26 0.04 0.03 0.46 0.38
-5.0: 0.86 0.00 0.29 0.02 0.04 0.43 0.44
-4.8: 1.14 0.00 0.41 0.02 0.05 0.55 0.59
-4.6: 1.15 0.00 0.40 0.02 0.07 0.53 0.62
-4.4: 1.15 0.00 0.40 0.02 0.08 0.55 0.60
-4.2: 1.05 0.00 0.37 0.02 0.08 0.49 0.56
-4.0: 1.02 0.00 0.36 0.02 0.07 0.52 0.51
-3.8: 0.95 0.00 0.34 0.02 0.07 0.48 0.48
-3.6: 0.86 0.00 0.32 0.02 0.06 0.41 0.45
-3.4: 1.09 0.00 0.42 0.02 0.06 0.54 0.56
-3.2: 0.93 0.00 0.36 0.04 0.05 0.46 0.47
-3.0: 0.71 0.00 0.25 0.08 0.04 0.42 0.29
-2.8: 0.82 0.00 0.27 0.10 0.06 0.48 0.34
-2.6: 0.47 0.00 0.16 0.07 0.03 0.29 0.18
-2.4: 0.43 0.00 0.14 0.07 0.04 0.31 0.12
-2.2: 0.40 0.00 0.06 0.08 0.16 0.27 0.13
-2.0: 0.59 0.00 0.03 0.02 0.45 0.30 0.29
-1.8: 0.44 0.00 0.02 0.02 0.33 0.22 0.21
-1.6: 0.48 0.00 0.02 0.06 0.34 0.20 0.29
-1.4: 0.66 0.00 0.02 0.10 0.46 0.28 0.37
-1.2: 0.89 0.00 0.03 0.07 0.68 0.41 0.48
-1.0: 1.31 0.00 0.05 0.03 1.08 0.65 0.66
-0.8: 1.02 0.00 0.05 0.02 0.84 0.51 0.51
-0.6: 1.25 0.00 0.08 0.02 0.99 0.64 0.61
-0.4: 1.00 0.00 0.07 0.01 0.78 0.46 0.54
-0.2: 0.50 0.00 0.04 0.00 0.39 0.24 0.26
0.0: 0.38 0.00 0.03 0.00 0.29 0.19 0.19
0.2: 0.02 0.00 0.00 0.00 0.02 0.01 0.01
0.6: 0.01 0.00 0.00 0.00 0.00 0.00 0.01
0.8: 0.14 0.00 0.02 0.05 0.00 0.03 0.11
1.0: 0.24 0.00 0.04 0.09 0.00 0.06 0.18
1.2: 0.14 0.00 0.01 0.10 0.00 0.00 0.14
1.4: 0.19 0.00 0.01 0.14 0.01 0.00 0.19
1.6: 0.02 0.00 0.00 0.02 0.00 0.00 0.02
2.2: 0.12 0.02 0.02 0.00 0.00 0.06 0.06
2.4: 0.41 0.06 0.06 0.00 0.00 0.21 0.21
2.6: 0.22 0.02 0.04 0.00 0.01 0.12 0.11
2.8: 0.31 0.03 0.04 0.00 0.02 0.16 0.16
3.0: 0.18 0.02 0.02 0.00 0.01 0.09 0.09
3.2: 0.05 0.01 0.01 0.00 0.00 0.02 0.03
3.4: 0.02 0.00 0.00 0.00 0.00 0.02 0.01
3.6: 0.15 0.00 0.01 0.00 0.01 0.08 0.07
3.8: 0.15 0.00 0.01 0.00 0.01 0.08 0.07
4.0: 0.20 0.00 0.02 0.00 0.01 0.11 0.09
4.2: 0.30 0.00 0.03 0.00 0.01 0.15 0.14
4.4: 0.29 0.00 0.03 0.00 0.01 0.15 0.15
4.6: 0.30 0.00 0.03 0.00 0.01 0.15 0.15
4.8: 0.39 0.00 0.03 0.00 0.01 0.20 0.19
5.0: 0.50 0.00 0.04 0.00 0.01 0.26 0.24
5.2: 0.57 0.00 0.05 0.00 0.01 0.29 0.28
5.4: 0.58 0.00 0.05 0.00 0.01 0.29 0.29
5.6: 0.60 0.00 0.05 0.00 0.01 0.30 0.30
5.8: 0.67 0.00 0.05 0.00 0.01 0.34 0.33
6.0: 0.62 0.00 0.05 0.00 0.01 0.31 0.31
6.2: 0.60 0.00 0.05 0.00 0.01 0.30 0.30
6.4: 0.61 0.00 0.05 0.00 0.01 0.31 0.30
6.6: 0.56 0.00 0.04 0.00 0.01 0.28 0.28
6.8: 0.57 0.00 0.04 0.00 0.01 0.29 0.28
7.0: 0.61 0.00 0.04 0.00 0.01 0.30 0.32
7.2: 0.62 0.00 0.04 0.00 0.01 0.31 0.31
7.4: 0.68 0.01 0.04 0.00 0.01 0.34 0.34
7.6: 0.67 0.00 0.04 0.00 0.01 0.33 0.34
7.8: 0.70 0.00 0.04 0.00 0.01 0.35 0.35
8.0: 0.71 0.00 0.04 0.00 0.01 0.36 0.35
8.2: 0.78 0.00 0.05 0.00 0.01 0.39 0.39
8.4: 0.81 0.00 0.05 0.00 0.01 0.41 0.40
8.6: 0.84 0.00 0.05 0.00 0.01 0.42 0.42
8.8: 0.82 0.00 0.05 0.00 0.01 0.41 0.40
9.0: 0.82 0.00 0.05 0.00 0.01 0.41 0.41
9.2: 0.77 0.00 0.05 0.00 0.01 0.38 0.39
9.4: 0.73 0.00 0.05 0.00 0.01 0.36 0.36
9.6: 0.71 0.00 0.05 0.00 0.01 0.35 0.36

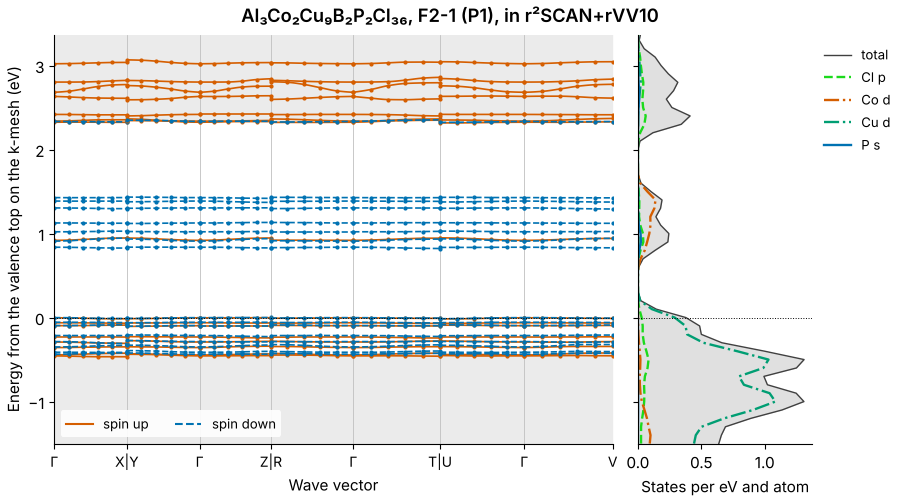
Bands and density of states of F2-1, in its cell of 54 atoms. The gap is 0.83 eV and indirect. The valence top lies at k = (0.00, 0.00, 0.33) in the calculated cell's axes with most weight on Cu d, and the conduction bottom at k = (0.33, -0.33, 0.33) in the calculated cell's axes with most on Co d. Dots are calculated levels and lines join them in order of energy; only 16 bands round the valence top were kept for each spin, and any others lie in the grey areas.
